# Thermal conductivity of the lattice: Ce3Sc5Al8O24, polymorph F1

The nominal charges in Ce3Sc5Al8O24 are Ce +3, Sc +3, Al +3 and O -2.

The phonons here are calculated in the learned interatomic potential that was used for the structure search.

Phonons carry heat in two ways. Each mode travels as a particle until it is scattered, which gives κ = Σ c·v·v·τ/V from its heat capacity c, group velocity v and lifetime τ. Where branches lie closer together than their widths, heat also passes between them like a wave. That second part, the coherence, comes from the terms of the Green–Kubo formula that join two different branches at one wave vector, each weighted by a Lorentzian of their difference in frequency with the sum of their widths. It is negligible in simple crystals, but its share grows with temperature, and it can dominate in large or soft cells. Both need the modes' widths, and so the cubic part of the energy.

Polymorph F1's values are those of ordering S1 (P1, 40 atoms) alone. It stands for 100% of the weight at 300 K, which is its own and that of any other orderings that weren't calculated and are assigned to it. It is periodic, so disorder among the sites isn't included.

## Polymorph F1

The structure (40 atoms in the primitive cell) is at rest in the potential, and its harmonic constants come from a supercell of 3440 atoms.

### How anharmonic it is

Six supercells were drawn at each temperature from the harmonic phonons' own distribution of displacements, with zero-point motion and without modes under 0.3 THz. The measure is the rms of the force that the harmonic constants miss, over the rms of the whole force. The test's supercell is smaller than the phonons', and has harmonic constants of its own. Perturbation theory is taken here to be rough where that passes 0.4.

| T (K) | All atoms | O | Al | Sc | Ce |
| --- | --- | --- | --- | --- | --- |
| 100 | 0.182 | 0.173 | 0.199 | 0.174 | 0.156 |
| 300 | 0.202 | 0.197 | 0.200 | 0.232 | 0.201 |
| 600 | 0.263 | 0.262 | 0.254 | 0.293 | 0.257 |

### Third-order force constants

Each atom of the primitive cell was moved by ±0.03 Å along each axis, together with each atom within 4.85 Å of it, in a supercell of 200 atoms. That took 57,384 supercells. From the force F on a third atom, Φ = −[F(+,+) − F(+,−) − F(−,+) + F(−,−)]/(4h²), where h is the step. The constants were kept for the 30,292 ordered sets of three atoms, the first in the primitive cell, that all lie within that range of one another. They should not depend on the order of the three, and averaging over the orders changed them by 0.36%. They should also sum to zero over any one atom, since moving the whole crystal costs nothing. The cut-off breaks that rule slightly, and restoring it changed them by 0.97%.

### Widths

A mode decays into two others, or merges with one, at a rate given by the golden rule, and its width is that rate over 2π. The sum runs over a mesh of 120 wave vectors, of which 62 are distinct, with tetrahedra for the conservation of energy. Natural isotopes add a width that doesn't depend on temperature. Widths here are full widths in THz, and a lifetime is τ = 1/(2π × width). These are the optical modes at Γ. The rule fails for a mode that is wider than its frequency, and overstates the isotopes' width in a flat branch. No separate long-range electric term is added to the phonons, so the splitting of longitudinal from transverse optical modes is missing at Γ and rough near it.

| Mode | THz | Width at 100 K | 300 K | 600 K | From isotopes | Lifetime at 300 K (ps) |
| --- | --- | --- | --- | --- | --- | --- |
| 4 | 2.45 | 0.0065 | 0.0324 | 0.0702 | 0.0001 | 4.90 |
| 5 | 2.82 | 0.0150 | 0.0715 | 0.1536 | 0.0001 | 2.22 |
| 6 | 2.98 | 0.0101 | 0.0505 | 0.1085 | 0.0002 | 3.14 |
| 7 | 3.30 | 0.0129 | 0.0662 | 0.1431 | 0.0001 | 2.40 |
| 8 | 3.50 | 0.0156 | 0.0811 | 0.1763 | 0.0001 | 1.96 |
| 9 | 3.65 | 0.0166 | 0.0922 | 0.2015 | 0.0001 | 1.73 |
| 10 | 3.75 | 0.0173 | 0.0857 | 0.1845 | 0.0000 | 1.86 |
| 11 | 3.94 | 0.0079 | 0.0426 | 0.0931 | 0.0002 | 3.72 |
| 12 | 4.23 | 0.0060 | 0.0356 | 0.0792 | 0.0002 | 4.44 |
| 13 | 4.35 | 0.0118 | 0.0589 | 0.1274 | 0.0002 | 2.69 |
| 14 | 4.49 | 0.0131 | 0.0643 | 0.1388 | 0.0000 | 2.47 |
| 15 | 4.81 | 0.0451 | 0.1572 | 0.3248 | 0.0000 | 1.01 |
| 16 | 4.98 | 0.0530 | 0.1904 | 0.3961 | 0.0000 | 0.836 |
| 17 | 5.08 | 0.0186 | 0.0857 | 0.1835 | 0.0001 | 1.86 |
| 18 | 5.22 | 0.0334 | 0.1296 | 0.2727 | 0.0001 | 1.23 |
| 19 | 5.39 | 0.0225 | 0.1003 | 0.2149 | 0.0001 | 1.59 |
| 20 | 5.55 | 0.0151 | 0.0741 | 0.1609 | 0.0001 | 2.15 |
| 21 | 5.63 | 0.0172 | 0.0840 | 0.1822 | 0.0001 | 1.89 |
| 22 | 6.03 | 0.0205 | 0.0872 | 0.1869 | 0.0001 | 1.82 |
| 23 | 6.31 | 0.0276 | 0.1127 | 0.2396 | 0.0002 | 1.41 |
| 24 | 6.31 | 0.0181 | 0.0759 | 0.1641 | 0.0002 | 2.09 |
| 25 | 6.77 | 0.0227 | 0.0893 | 0.1900 | 0.0000 | 1.78 |
| 26 | 6.88 | 0.0291 | 0.1080 | 0.2287 | 0.0002 | 1.47 |
| 27 | 6.96 | 0.0147 | 0.0595 | 0.1282 | 0.0001 | 2.67 |
| 28 | 7.22 | 0.0216 | 0.0814 | 0.1753 | 0.0001 | 1.95 |
| 29 | 7.42 | 0.0360 | 0.1317 | 0.2778 | 0.0001 | 1.21 |
| 30 | 7.45 | 0.0207 | 0.0808 | 0.1730 | 0.0001 | 1.97 |
| 31 | 7.66 | 0.0328 | 0.1183 | 0.2514 | 0.0002 | 1.34 |
| 32 | 7.80 | 0.0461 | 0.1685 | 0.3569 | 0.0001 | 0.944 |
| 33 | 7.90 | 0.0411 | 0.1509 | 0.3199 | 0.0001 | 1.05 |
| 34 | 8.26 | 0.0233 | 0.0964 | 0.2099 | 0.0002 | 1.65 |
| 35 | 8.34 | 0.0363 | 0.1295 | 0.2774 | 0.0003 | 1.23 |
| 36 | 8.38 | 0.0359 | 0.1300 | 0.2752 | 0.0004 | 1.22 |
| 37 | 8.48 | 0.0384 | 0.1302 | 0.2760 | 0.0004 | 1.22 |
| 38 | 8.73 | 0.0375 | 0.1183 | 0.2473 | 0.0003 | 1.34 |
| 39 | 8.87 | 0.0282 | 0.1045 | 0.2247 | 0.0004 | 1.52 |
| 40 | 8.89 | 0.0370 | 0.1259 | 0.2668 | 0.0005 | 1.26 |
| 41 | 9.07 | 0.0325 | 0.1187 | 0.2568 | 0.0003 | 1.34 |
| 42 | 9.10 | 0.0351 | 0.1236 | 0.2650 | 0.0004 | 1.28 |
| 43 | 9.18 | 0.0404 | 0.1450 | 0.3133 | 0.0004 | 1.09 |
| 44 | 9.22 | 0.0364 | 0.1279 | 0.2754 | 0.0006 | 1.24 |
| 45 | 9.46 | 0.0329 | 0.1196 | 0.2604 | 0.0003 | 1.33 |
| 46 | 9.51 | 0.0410 | 0.1572 | 0.3464 | 0.0003 | 1.01 |
| 47 | 9.68 | 0.0266 | 0.0979 | 0.2136 | 0.0002 | 1.62 |
| 48 | 9.77 | 0.0361 | 0.1193 | 0.2549 | 0.0003 | 1.33 |
| 49 | 9.85 | 0.0466 | 0.1378 | 0.2860 | 0.0003 | 1.15 |
| 50 | 10.04 | 0.0429 | 0.1455 | 0.3127 | 0.0005 | 1.09 |
| 51 | 10.16 | 0.0454 | 0.1500 | 0.3242 | 0.0007 | 1.06 |
| 52 | 10.27 | 0.0472 | 0.1561 | 0.3370 | 0.0010 | 1.01 |
| 53 | 10.38 | 0.0523 | 0.1578 | 0.3332 | 0.0008 | 1.00 |
| 54 | 10.51 | 0.0349 | 0.1161 | 0.2498 | 0.0005 | 1.36 |
| 55 | 10.61 | 0.0447 | 0.1506 | 0.3271 | 0.0006 | 1.05 |
| 56 | 10.72 | 0.0369 | 0.1308 | 0.2891 | 0.0005 | 1.21 |
| 57 | 10.87 | 0.0606 | 0.1975 | 0.4271 | 0.0007 | 0.803 |
| 58 | 11.02 | 0.0564 | 0.1710 | 0.3630 | 0.0007 | 0.927 |
| 59 | 11.15 | 0.0518 | 0.1779 | 0.3902 | 0.0007 | 0.892 |
| 60 | 11.18 | 0.0482 | 0.1460 | 0.3114 | 0.0012 | 1.08 |
| 61 | 11.24 | 0.0396 | 0.1390 | 0.3064 | 0.0004 | 1.14 |
| 62 | 11.36 | 0.0639 | 0.1841 | 0.3866 | 0.0011 | 0.859 |
| 63 | 11.67 | 0.0454 | 0.1486 | 0.3250 | 0.0006 | 1.07 |
| 64 | 11.77 | 0.0454 | 0.1476 | 0.3206 | 0.0008 | 1.07 |
| 65 | 12.04 | 0.0707 | 0.1810 | 0.3672 | 0.0004 | 0.877 |
| 66 | 12.20 | 0.0704 | 0.1928 | 0.3991 | 0.0009 | 0.822 |
| 67 | 12.33 | 0.0471 | 0.1434 | 0.3074 | 0.0008 | 1.10 |
| 68 | 12.52 | 0.0537 | 0.1566 | 0.3325 | 0.0011 | 1.01 |
| 69 | 12.81 | 0.0642 | 0.1799 | 0.3807 | 0.0008 | 0.881 |
| 70 | 12.88 | 0.0622 | 0.1880 | 0.4060 | 0.0007 | 0.844 |
| 71 | 13.02 | 0.0687 | 0.1871 | 0.3912 | 0.0005 | 0.848 |
| 72 | 13.08 | 0.0633 | 0.1716 | 0.3588 | 0.0015 | 0.919 |
| 73 | 13.25 | 0.0577 | 0.1548 | 0.3211 | 0.0007 | 1.02 |
| 74 | 13.28 | 0.0563 | 0.1507 | 0.3136 | 0.0009 | 1.05 |
| 75 | 13.43 | 0.0645 | 0.1677 | 0.3461 | 0.0003 | 0.947 |
| 76 | 13.84 | 0.0671 | 0.1639 | 0.3334 | 0.0007 | 0.967 |
| 77 | 14.02 | 0.0648 | 0.1585 | 0.3218 | 0.0010 | 0.998 |
| 78 | 14.41 | 0.0756 | 0.1863 | 0.3811 | 0.0008 | 0.851 |
| 79 | 14.47 | 0.0741 | 0.1844 | 0.3753 | 0.0005 | 0.861 |
| 80 | 14.74 | 0.0863 | 0.2201 | 0.4557 | 0.0003 | 0.722 |
| 81 | 15.09 | 0.0783 | 0.1875 | 0.3768 | 0.0006 | 0.846 |
| 82 | 15.18 | 0.0820 | 0.1893 | 0.3807 | 0.0005 | 0.839 |
| 83 | 15.31 | 0.0903 | 0.2073 | 0.4140 | 0.0006 | 0.765 |
| 84 | 15.52 | 0.1095 | 0.2353 | 0.4616 | 0.0007 | 0.674 |
| 85 | 15.86 | 0.1050 | 0.2230 | 0.4367 | 0.0007 | 0.711 |
| 86 | 15.96 | 0.1052 | 0.2272 | 0.4463 | 0.0007 | 0.698 |
| 87 | 16.13 | 0.1420 | 0.3036 | 0.5931 | 0.0003 | 0.524 |
| 88 | 16.29 | 0.1013 | 0.2097 | 0.4067 | 0.0005 | 0.757 |
| 89 | 16.72 | 0.1003 | 0.2023 | 0.3890 | 0.0003 | 0.786 |
| 90 | 17.03 | 0.0890 | 0.1888 | 0.3687 | 0.0003 | 0.842 |
| 91 | 17.55 | 0.1232 | 0.2367 | 0.4494 | 0.0008 | 0.670 |
| 92 | 17.67 | 0.1355 | 0.2633 | 0.5012 | 0.0003 | 0.604 |
| 93 | 17.95 | 0.1151 | 0.2209 | 0.4189 | 0.0007 | 0.718 |
| 94 | 18.44 | 0.1583 | 0.2914 | 0.5446 | 0.0011 | 0.544 |
| 95 | 18.62 | 0.1571 | 0.2829 | 0.5252 | 0.0003 | 0.562 |
| 96 | 19.18 | 0.1453 | 0.2622 | 0.4870 | 0.0014 | 0.604 |
| 97 | 21.04 | 0.2140 | 0.3465 | 0.6211 | 0.0000 | 0.459 |
| 98 | 21.45 | 0.2289 | 0.3528 | 0.6225 | 0.0033 | 0.447 |
| 99 | 21.69 | 0.1954 | 0.3120 | 0.5565 | 0.0060 | 0.501 |
| 100 | 21.82 | 0.2024 | 0.3303 | 0.5929 | 0.0055 | 0.474 |
| 101 | 22.04 | 0.2156 | 0.3330 | 0.5872 | 0.0042 | 0.472 |
| 102 | 22.42 | 0.1681 | 0.2605 | 0.4594 | 0.0028 | 0.605 |
| 103 | 22.48 | 0.1719 | 0.2785 | 0.4988 | 0.0019 | 0.567 |
| 104 | 22.72 | 0.1692 | 0.2637 | 0.4656 | 0.0025 | 0.598 |
| 105 | 22.87 | 0.1496 | 0.2354 | 0.4164 | 0.0005 | 0.675 |
| 106 | 22.94 | 0.1092 | 0.1897 | 0.3462 | 0.0060 | 0.813 |
| 107 | 23.19 | 0.1585 | 0.2420 | 0.4239 | 0.0075 | 0.638 |
| 108 | 23.39 | 0.1602 | 0.2419 | 0.4218 | 0.0016 | 0.654 |
| 109 | 23.75 | 0.1392 | 0.2070 | 0.3582 | 0.0046 | 0.752 |
| 110 | 23.95 | 0.1473 | 0.2218 | 0.3849 | 0.0041 | 0.704 |
| 111 | 24.03 | 0.1409 | 0.2120 | 0.3672 | 0.0064 | 0.729 |
| 112 | 24.10 | 0.1523 | 0.2263 | 0.3904 | 0.0037 | 0.692 |
| 113 | 24.54 | 0.1743 | 0.2581 | 0.4436 | 0.0035 | 0.608 |
| 114 | 24.66 | 0.1470 | 0.2169 | 0.3720 | 0.0077 | 0.709 |
| 115 | 24.71 | 0.1400 | 0.2143 | 0.3716 | 0.0107 | 0.707 |
| 116 | 24.86 | 0.2434 | 0.3414 | 0.5759 | 0.0056 | 0.459 |
| 117 | 25.03 | 0.2073 | 0.2990 | 0.5083 | 0.0094 | 0.516 |
| 118 | 25.56 | 0.2048 | 0.2989 | 0.5088 | 0.0015 | 0.530 |
| 119 | 26.41 | 0.1152 | 0.1800 | 0.3111 | 0.0119 | 0.829 |
| 120 | 26.69 | 0.1219 | 0.1872 | 0.3217 | 0.0320 | 0.726 |

Over the whole mesh at 300 K, with the branches numbered by frequency and the means weighted by heat capacity:

| Branch | Mean THz | Heat capacity (kJ/(m³ K)) | Mean speed (km/s) | Mean width (THz) | Particle conductivity (mW/(m K)) |
| --- | --- | --- | --- | --- | --- |
| 1 | 2.01 | 28.5 | 1.960 | 0.0611 | 382.1 |
| 2 | 2.24 | 28.4 | 2.073 | 0.0481 | 520.1 |
| 3 | 2.61 | 28.3 | 1.496 | 0.0401 | 251.4 |
| 4 | 2.82 | 28.5 | 1.009 | 0.0416 | 51.4 |
| 5 | 3.01 | 28.4 | 0.806 | 0.0495 | 28.5 |
| 6 | 3.15 | 28.4 | 0.901 | 0.0486 | 36.3 |
| 7 | 3.34 | 28.3 | 0.805 | 0.0487 | 27.7 |
| 8 | 3.53 | 28.2 | 0.705 | 0.0528 | 19.3 |
| 9 | 3.72 | 28.1 | 0.794 | 0.0522 | 24.0 |
| 10 | 3.91 | 28.0 | 0.754 | 0.0611 | 18.1 |
| 11 | 4.07 | 28.0 | 0.757 | 0.0677 | 16.2 |
| 12 | 4.24 | 27.9 | 0.817 | 0.0754 | 17.0 |
| 13 | 4.46 | 27.8 | 0.857 | 0.0793 | 17.2 |
| 14 | 4.66 | 27.7 | 0.750 | 0.1016 | 12.6 |
| 15 | 4.85 | 27.6 | 0.753 | 0.1092 | 9.7 |
| 16 | 5.01 | 27.5 | 0.736 | 0.1149 | 9.8 |
| 17 | 5.17 | 27.4 | 0.735 | 0.0920 | 11.3 |
| 18 | 5.34 | 27.3 | 0.819 | 0.0993 | 13.3 |
| 19 | 5.49 | 27.2 | 0.778 | 0.0935 | 12.0 |
| 20 | 5.67 | 27.1 | 0.601 | 0.0888 | 7.2 |
| 21 | 5.86 | 26.9 | 0.586 | 0.0996 | 6.2 |
| 22 | 6.04 | 26.8 | 0.696 | 0.0879 | 10.2 |
| 23 | 6.30 | 26.6 | 0.746 | 0.1042 | 9.7 |
| 24 | 6.50 | 26.5 | 0.800 | 0.0979 | 11.5 |
| 25 | 6.68 | 26.4 | 0.585 | 0.1011 | 6.1 |
| 26 | 6.87 | 26.2 | 0.700 | 0.1053 | 9.3 |
| 27 | 7.01 | 26.1 | 0.719 | 0.1060 | 8.8 |
| 28 | 7.16 | 26.0 | 0.712 | 0.1086 | 8.4 |
| 29 | 7.33 | 25.9 | 0.949 | 0.1108 | 15.5 |
| 30 | 7.50 | 25.7 | 0.868 | 0.1154 | 11.1 |
| 31 | 7.66 | 25.6 | 0.836 | 0.1183 | 10.4 |
| 32 | 7.82 | 25.5 | 0.861 | 0.1248 | 11.1 |
| 33 | 8.00 | 25.3 | 0.727 | 0.1329 | 6.7 |
| 34 | 8.14 | 25.2 | 0.752 | 0.1328 | 6.9 |
| 35 | 8.28 | 25.1 | 0.698 | 0.1310 | 6.4 |
| 36 | 8.41 | 25.0 | 0.705 | 0.1329 | 6.1 |
| 37 | 8.53 | 24.9 | 0.800 | 0.1285 | 8.7 |
| 38 | 8.67 | 24.7 | 0.609 | 0.1305 | 4.8 |
| 39 | 8.79 | 24.6 | 0.674 | 0.1286 | 5.8 |
| 40 | 8.90 | 24.5 | 0.548 | 0.1314 | 3.8 |
| 41 | 9.01 | 24.4 | 0.619 | 0.1306 | 4.9 |
| 42 | 9.12 | 24.3 | 0.575 | 0.1269 | 4.1 |
| 43 | 9.24 | 24.2 | 0.695 | 0.1258 | 6.6 |
| 44 | 9.36 | 24.1 | 0.626 | 0.1271 | 5.2 |
| 45 | 9.49 | 24.0 | 0.654 | 0.1295 | 5.3 |
| 46 | 9.60 | 23.9 | 0.651 | 0.1302 | 5.3 |
| 47 | 9.73 | 23.8 | 0.693 | 0.1378 | 5.9 |
| 48 | 9.86 | 23.6 | 0.712 | 0.1349 | 6.1 |
| 49 | 9.99 | 23.5 | 0.662 | 0.1350 | 4.8 |
| 50 | 10.11 | 23.4 | 0.642 | 0.1347 | 5.2 |
| 51 | 10.23 | 23.3 | 0.609 | 0.1408 | 4.1 |
| 52 | 10.34 | 23.2 | 0.503 | 0.1443 | 2.7 |
| 53 | 10.44 | 23.1 | 0.508 | 0.1413 | 2.9 |
| 54 | 10.56 | 23.0 | 0.588 | 0.1412 | 3.8 |
| 55 | 10.67 | 22.8 | 0.586 | 0.1439 | 3.6 |
| 56 | 10.80 | 22.7 | 0.656 | 0.1424 | 4.4 |
| 57 | 10.91 | 22.6 | 0.499 | 0.1435 | 2.6 |
| 58 | 11.04 | 22.5 | 0.586 | 0.1511 | 3.4 |
| 59 | 11.15 | 22.4 | 0.537 | 0.1568 | 2.8 |
| 60 | 11.28 | 22.2 | 0.608 | 0.1595 | 3.4 |
| 61 | 11.42 | 22.1 | 0.603 | 0.1678 | 3.0 |
| 62 | 11.55 | 22.0 | 0.759 | 0.1703 | 4.8 |
| 63 | 11.75 | 21.8 | 0.774 | 0.1639 | 5.5 |
| 64 | 11.91 | 21.6 | 0.825 | 0.1698 | 5.8 |
| 65 | 12.07 | 21.4 | 0.692 | 0.1642 | 4.4 |
| 66 | 12.23 | 21.3 | 0.736 | 0.1667 | 5.2 |
| 67 | 12.39 | 21.1 | 0.729 | 0.1651 | 4.4 |
| 68 | 12.55 | 20.9 | 0.789 | 0.1656 | 5.3 |
| 69 | 12.74 | 20.7 | 0.720 | 0.1619 | 4.6 |
| 70 | 12.90 | 20.5 | 0.650 | 0.1598 | 3.8 |
| 71 | 13.03 | 20.4 | 0.667 | 0.1585 | 3.7 |
| 72 | 13.17 | 20.3 | 0.704 | 0.1597 | 4.3 |
| 73 | 13.31 | 20.1 | 0.781 | 0.1616 | 5.8 |
| 74 | 13.46 | 20.0 | 0.782 | 0.1674 | 4.7 |
| 75 | 13.64 | 19.8 | 0.830 | 0.1695 | 5.7 |
| 76 | 13.85 | 19.5 | 0.938 | 0.1710 | 6.8 |
| 77 | 14.02 | 19.4 | 0.874 | 0.1816 | 5.5 |
| 78 | 14.20 | 19.2 | 1.050 | 0.1868 | 9.7 |
| 79 | 14.35 | 19.0 | 1.071 | 0.1917 | 7.3 |
| 80 | 14.54 | 18.8 | 0.955 | 0.1894 | 6.0 |
| 81 | 14.72 | 18.6 | 1.074 | 0.1909 | 7.6 |
| 82 | 14.99 | 18.3 | 0.982 | 0.1999 | 5.7 |
| 83 | 15.20 | 18.1 | 1.202 | 0.2094 | 8.2 |
| 84 | 15.45 | 17.8 | 1.140 | 0.2233 | 6.8 |
| 85 | 15.70 | 17.6 | 1.092 | 0.2341 | 5.6 |
| 86 | 15.96 | 17.3 | 1.251 | 0.2438 | 7.5 |
| 87 | 16.35 | 16.9 | 0.960 | 0.2373 | 4.1 |
| 88 | 16.61 | 16.6 | 1.209 | 0.2305 | 7.3 |
| 89 | 16.91 | 16.3 | 1.007 | 0.2257 | 4.7 |
| 90 | 17.25 | 15.9 | 1.024 | 0.2272 | 4.9 |
| 91 | 17.55 | 15.6 | 0.962 | 0.2339 | 4.2 |
| 92 | 17.83 | 15.3 | 0.719 | 0.2467 | 2.0 |
| 93 | 18.04 | 15.1 | 0.675 | 0.2476 | 1.8 |
| 94 | 18.41 | 14.7 | 0.801 | 0.2826 | 2.2 |
| 95 | 18.83 | 14.3 | 0.491 | 0.2731 | 0.8 |
| 96 | 19.32 | 13.8 | 0.767 | 0.2748 | 1.8 |
| 97 | 21.28 | 11.9 | 0.542 | 0.3544 | 0.7 |
| 98 | 21.60 | 11.6 | 0.383 | 0.3405 | 0.3 |
| 99 | 21.81 | 11.5 | 0.312 | 0.3304 | 0.2 |
| 100 | 21.99 | 11.3 | 0.485 | 0.3222 | 0.6 |
| 101 | 22.20 | 11.1 | 0.452 | 0.2995 | 0.6 |
| 102 | 22.38 | 10.9 | 0.444 | 0.2962 | 0.5 |
| 103 | 22.62 | 10.7 | 0.450 | 0.2740 | 0.5 |
| 104 | 22.79 | 10.6 | 0.271 | 0.2320 | 0.2 |
| 105 | 22.96 | 10.4 | 0.442 | 0.2440 | 0.6 |
| 106 | 23.13 | 10.3 | 0.453 | 0.2406 | 0.7 |
| 107 | 23.32 | 10.1 | 0.501 | 0.2495 | 0.9 |
| 108 | 23.50 | 10.0 | 0.512 | 0.2501 | 0.8 |
| 109 | 23.71 | 9.8 | 0.392 | 0.2516 | 0.4 |
| 110 | 23.91 | 9.7 | 0.591 | 0.2422 | 0.9 |
| 111 | 24.10 | 9.5 | 0.599 | 0.2395 | 0.9 |
| 112 | 24.29 | 9.4 | 0.563 | 0.2372 | 0.9 |
| 113 | 24.48 | 9.2 | 0.456 | 0.2380 | 0.5 |
| 114 | 24.65 | 9.1 | 0.496 | 0.2457 | 0.6 |
| 115 | 24.84 | 8.9 | 0.545 | 0.2531 | 0.8 |
| 116 | 25.09 | 8.7 | 0.511 | 0.2833 | 0.6 |
| 117 | 25.56 | 8.4 | 1.543 | 0.3154 | 4.7 |
| 118 | 26.26 | 7.9 | 1.292 | 0.2774 | 3.5 |
| 119 | 26.63 | 7.6 | 0.580 | 0.2312 | 0.9 |
| 120 | 26.97 | 7.4 | 0.941 | 0.2594 | 1.7 |

The heat capacity comes to 2.45 MJ/(m³ K), and the last column to 1.94 W/(m K). The mean mode moves at 0.78 km/s and has a width of 0.15 THz, against a mean spacing between branches of 27.38/120 = 0.23 THz. Weighted by the particle conductivity, the median speed is 2.92 km/s, the median lifetime 4.9 ps and the median mean free path 14 nm.

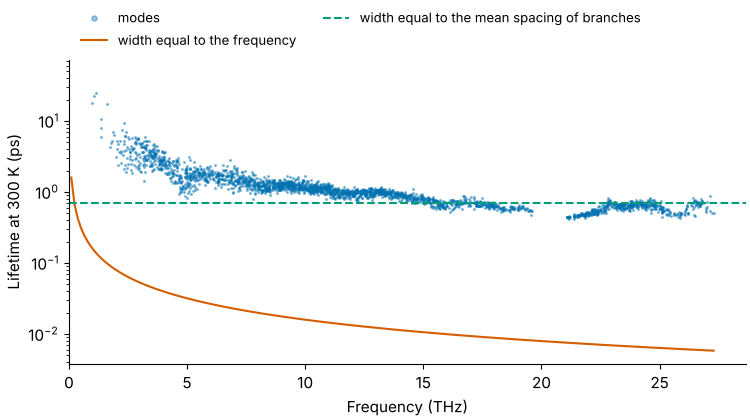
The lifetimes at 300 K of 2,500 modes of F1, picked at random from the mesh's distinct wave vectors. Modes below the dashed line overlap their neighbours, as do some above it where branches crowd. Below the solid line a mode would hardly oscillate, and none of those drawn lies there.

### The conductivity

Conductivities are in W/(m K). x, y and z are the Cartesian axes in which the conventional cell's unit vectors are a = (1.000, 0.000, −0.001), b = (−0.036, 0.999, 0.000), c = (−0.184, −0.209, 0.960).

| T (K) | xx | yy | zz | yz | xz | xy | Mean as particles | Mean between branches | Mean in total | Width ÷ frequency, capped at 100%, mean by heat capacity |
| --- | --- | --- | --- | --- | --- | --- | --- | --- | --- | --- |
| 50 | 22.572 | 21.034 | 16.378 | 1.865 | 1.305 | −0.421 | 19.986 | 0.008 | 19.995 | 0.1% |
| 100 | 7.444 | 7.010 | 5.717 | 0.822 | 0.340 | −0.191 | 6.610 | 0.114 | 6.724 | 0.4% |
| 150 | 4.585 | 4.488 | 3.828 | 0.623 | 0.151 | −0.101 | 4.000 | 0.300 | 4.300 | 0.7% |
| 200 | 3.522 | 3.565 | 3.141 | 0.542 | 0.080 | −0.059 | 2.926 | 0.483 | 3.409 | 1.0% |
| 300 | 2.667 | 2.829 | 2.593 | 0.466 | 0.025 | −0.026 | 1.944 | 0.752 | 2.696 | 1.5% |
| 400 | 2.295 | 2.504 | 2.347 | 0.424 | 0.007 | −0.017 | 1.468 | 0.914 | 2.382 | 2.0% |
| 500 | 2.080 | 2.309 | 2.197 | 0.396 | 0.000 | −0.016 | 1.182 | 1.014 | 2.195 | 2.5% |
| 600 | 1.936 | 2.174 | 2.093 | 0.375 | −0.002 | −0.017 | 0.989 | 1.079 | 2.068 | 2.9% |
| 750 | 1.789 | 2.032 | 1.980 | 0.350 | −0.002 | −0.021 | 0.795 | 1.139 | 1.934 | 3.7% |
| 900 | 1.689 | 1.931 | 1.899 | 0.331 | −0.001 | −0.024 | 0.664 | 1.176 | 1.840 | 4.4% |

At 300 K the principal values are 2.23, 2.67 and 3.19, and the terms between branches give 28% of the mean. From 300 to 600 K the mean goes as T to the power −0.38, where particles with a classical heat capacity would give −1. The value at 50 K hangs on few modes, and is the least sure.

With the heat capacity C, the mean conductivity gives the diffusivity κ/C, which sets how fast a change of temperature spreads, and the effusivity √(κC), which sets how much heat a surface takes up.

| T (K) | κ (W/(m K)) | C (MJ/(m³ K)) | Diffusivity (mm²/s) | Effusivity (W √s/(m² K)) |
| --- | --- | --- | --- | --- |
| 100 | 6.72 | 0.814 | 8.26 | 2340 |
| 300 | 2.70 | 2.45 | 1.10 | 2570 |
| 600 | 2.07 | 3.13 | 0.660 | 2540 |

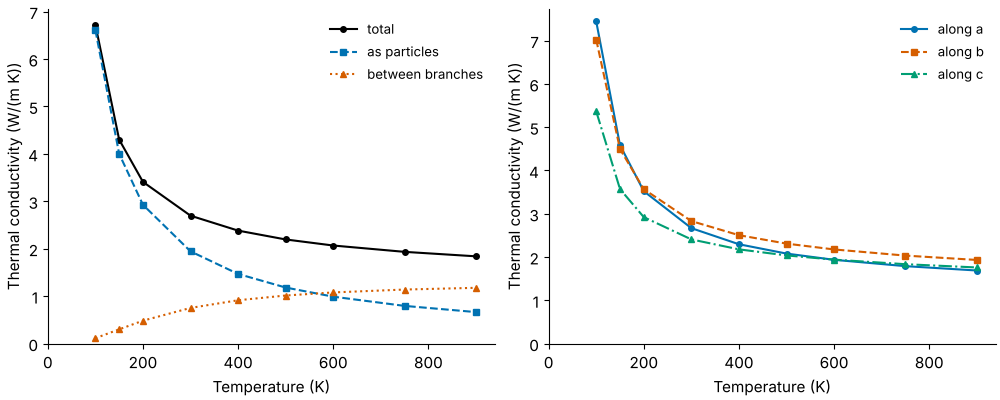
The lattice's thermal conductivity of F1, from the first run (on a mesh, with Lorentzian lines), as the mean over directions with its two parts (left), and in total along the conventional cell's axes (right).

### Which phonons carry it

| Frequency (THz) | Particle conductivity at 300 K (mW/(m K)) |
| --- | --- |
| 0.00 to 1.37 | 333.9 |
| 1.37 to 2.73 | 822.2 |
| 2.73 to 4.10 | 217.2 |
| 4.10 to 5.47 | 97.2 |
| 5.47 to 6.83 | 60.6 |
| 6.83 to 8.20 | 84.7 |
| 8.20 to 9.57 | 63.3 |
| 9.57 to 10.93 | 50.1 |
| 10.93 to 12.30 | 38.2 |
| 12.30 to 13.67 | 41.2 |
| 13.67 to 15.03 | 49.5 |
| 15.03 to 16.40 | 32.1 |
| 16.40 to 17.77 | 23.2 |
| 17.77 to 19.13 | 6.5 |
| 19.13 to 20.50 | 1.5 |
| 20.50 to 21.87 | 1.2 |
| 21.87 to 23.24 | 4.0 |
| 23.24 to 24.60 | 5.3 |
| 24.60 to 25.97 | 7.1 |
| 25.97 to 27.34 | 5.6 |

| Mean free path up to (nm) | Share of the particle conductivity |
| --- | --- |
| 0.48 | 1.2% |
| 0.96 | 8.6% |
| 1.9 | 23.4% |
| 3.9 | 34.2% |
| 7.7 | 42.0% |
| 15 | 51.8% |
| 31 | 63.7% |
| 62 | 80.9% |

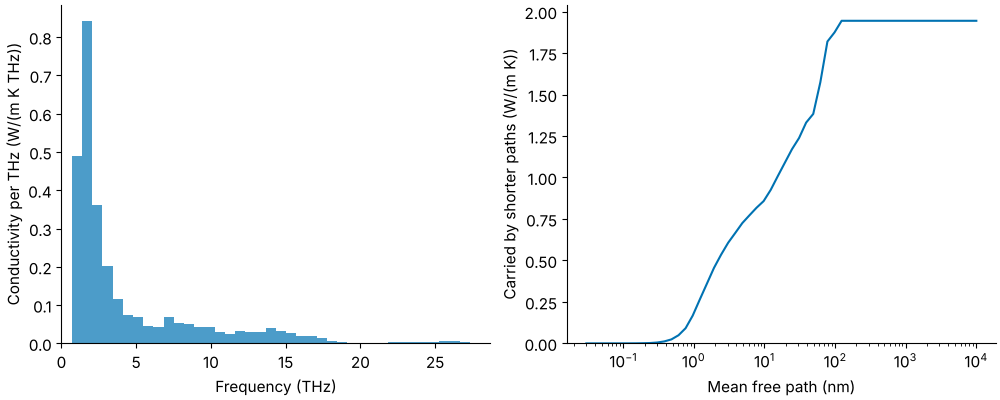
Which phonons of F1 carry the particle part of the conductivity at 300 K, by frequency (left) and accumulated over mean free path (right). Half of it comes from under 2.2 THz, and half from paths shorter than 14 nm.

Walls a distance L apart add a rate of about v/L to each mode. This is the mean conductivity with them, taking the terms between branches as unchanged, beside that of an isotopically pure crystal.

| T (K) | Large crystal | L = 10 nm | L = 30 nm | L = 100 nm | L = 1,000 nm | No isotopes |
| --- | --- | --- | --- | --- | --- | --- |
| 100 | 6.72 | 1.24 | 2.16 | 3.50 | 5.89 | 6.75 |
| 300 | 2.70 | 1.69 | 2.02 | 2.35 | 2.64 | 2.70 |
| 600 | 2.07 | 1.70 | 1.85 | 1.97 | 2.06 | 2.07 |

### Convergence

At 300 K, as means over directions in W/(m K):

| Run | Wave vectors | Range of the constants (Å) | As particles | Between branches | Total |
| --- | --- | --- | --- | --- | --- |
| Main | 120 | 4.85 | 1.944 | 0.752 | 2.696 |
| Coarser mesh | 48 | 4.85 | 1.588 | 0.765 | 2.353 |
| Coarser mesh and shorter range | 48 | 3.98 | 1.479 | 0.770 | 2.250 |

The runs' differences give an error bar on the mean at 300 K. Where the finer mesh gives more, what a mesh misses is taken to go as its spacing.

| Source | Arithmetic | Change (W/(m K)) |
| --- | --- | --- |
| Mesh, carried on to an endless one | (2.696 − 2.353)/(∛(120/48) − 1) | 0.960 |
| Range of the constants | 2.250 − 2.353 | −0.103 |

The root of the sum of their squares is 0.966 W/(m K).

A finite mesh misses the longest sound waves, and relaxation times treat collisions that keep the crystal momentum as if they resisted the flow. Both tend to make the value too low, and leaving out four-phonon scattering and defects makes it too high.

## The polymorph's values

At 300 K the mean is 2.7 ± 1.0 W/(m K). That bar is the mean's alone, and covers the mesh and the range of the third-order constants, but those constants weren't tested against DFT for F1. It doesn't cover the harmonic supercell's size, four-phonon scattering, the shift of frequencies with temperature or defects, which may matter more.

At 300 K F1 conducts 2.67, 2.83 and 2.41 W/(m K) along its conventional axes a, b and c. Half of its particle part comes from mean free paths under 14 nm, and grains of 30 nm would bring the mean down to 2.02 W/(m K).

In F1 a coarser mesh changes the value at 300 K by −13%, so it isn't converged to better than that. The potential has no spins, so magnetic order, its heat capacity and its coupling to the lattice are left out. No separate long-range electric term is added to the phonons, so the splitting of longitudinal from transverse optical modes is missing at Γ and rough near it. The values are for a perfect crystal, and assume that the phase survives at each temperature.


